# The search for the structures of Ti6Sn2PbBr36

The nominal charges in Ti6Sn2PbBr36 are Ti +4, Sn +4, Pb +4 and Br -1. A search relaxed 25583 starts, in cells of up to 45 atoms, and found 2647 distinct states, numbered from the lowest. These energies come from a learned interatomic potential, not from DFT, and are for static structures at zero pressure. They are in meV per atom above the lowest state. A structure is given by its space group, its conventional cell in Å and degrees, and one atom of each site, with its Wyckoff position and fractional coordinates. Wave vectors and meshes refer to the primitive cell that was calculated, which isn't always the one printed. An atom's neighbours are those within 1.2 times the distance of its nearest, with each distance scaled by the two atoms' covalent radii, and any within the sum of those radii.

## The course of the search

Of the states, 269 lie within 5 meV/atom of the lowest, 358 within 10, 772 within 25, 1242 within 50 and 2208 within 100. After the first search, 3 more lineages each began from starts of their own, and then all were merged. Before the merger the first search ended at +1.1 meV/atom, and the others at +1.1, +1.1 and 0.0. No start reached the lowest state directly: it came from changing or reordering another, so a lower state may well exist. Within 50 meV/atom of it, starts reached 1240 states, 949 of them only once and 86 twice. By the Chao1 estimate about 5170 more in that range were missed.

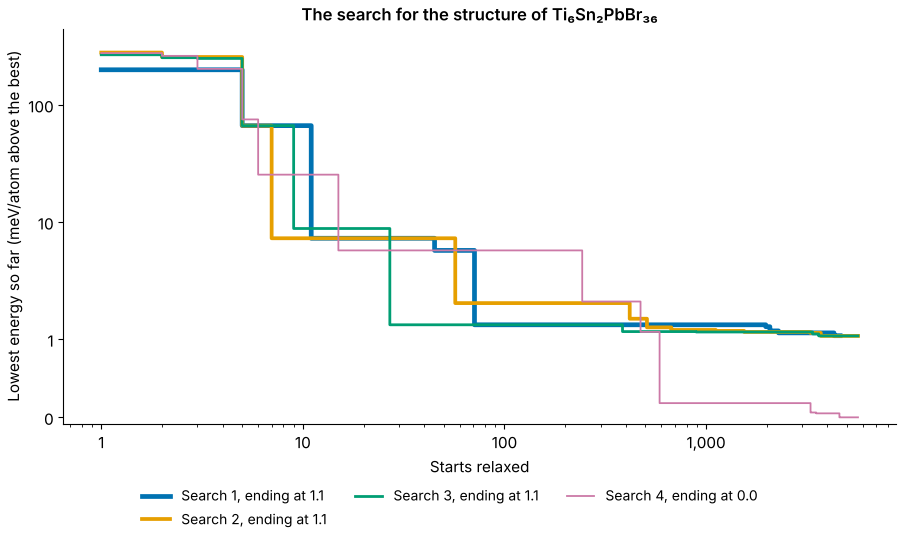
The lowest energy against the number of starts in 4 independent searches, which ended at 1.1, 1.1, 1.1 and 0.0 meV/atom above the lowest state. They were then merged, and 3,960 more starts, not shown, found nothing lower. The energy axis is linear up to 1 meV/atom and logarithmic above.

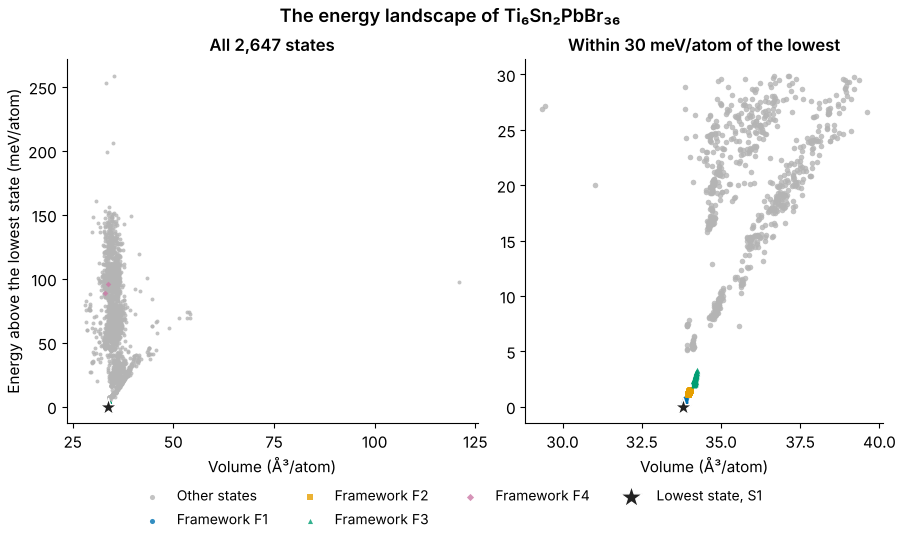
The energy and volume of the 2,647 states that the search relaxed fully, of which 938 lie within 30 meV/atom of the lowest. The lowest, S1, has space group I222 and 33.80 Å³/atom. Only the lower starts were followed to the end, so high states are under-counted. A framework's colour marks any state that loosely matches its geometry, in a cell of any size.

## The low-lying structures

S1, with 45 atoms in the cell that was calculated:
I222; a 10.981, b 16.604, c 16.684, α 90.0, β 90.0, γ 90.0
Ti 8k 0.000 0.667 0.333
Ti 4g 0.500 0.167 0.500
Sn 4i 0.000 0.000 0.167
Pb 2c 0.000 0.000 0.500
Br 8k 0.375 0.248 0.422
Br 8k 0.125 0.748 0.411
Br 8k 0.371 0.585 0.416
Br 8k 0.380 0.913 0.418
Br 8k 0.125 0.253 0.255
Br 8k 0.381 0.087 0.249
Br 8k 0.134 0.088 0.414
Br 8k 0.871 0.915 0.749
Br 8k 0.120 0.413 0.416
Ti has 4 Br at 2.32 Å; Sn has 4 Br at 2.44 Å; Pb has 4 Br at 2.52 Å.
Volume 33.80 Å³/atom. Energy 0.0 meV/atom.
By those neighbours, no two Ti share an anion; no two Sn share an anion; no two Pb share an anion. All the bonds between cations and anions together form isolated groups.

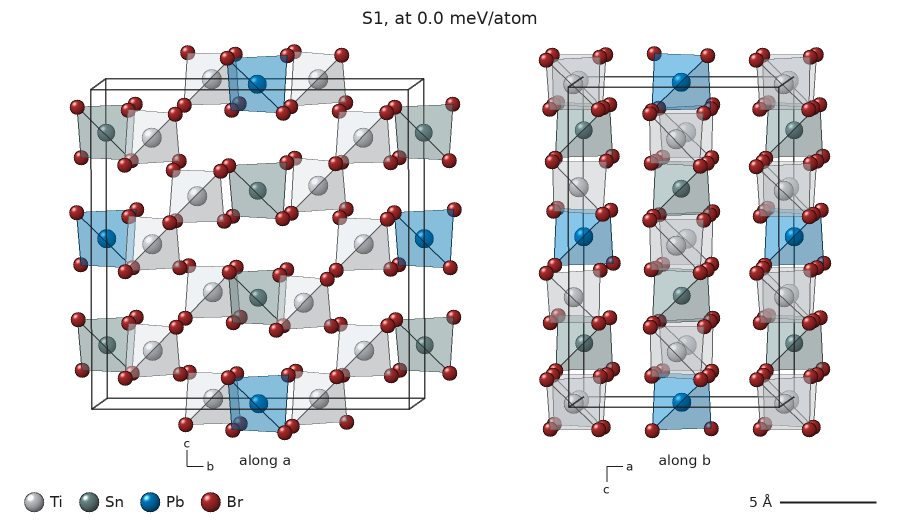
S1, at 0.0 meV/atom, seen along a (left) and along b (right), with its conventional cell outlined. Polyhedra are drawn round Ti, Sn and Pb.

S2, with 45 atoms in the cell that was calculated:
P1; a 10.968, b 12.987, c 12.989, α 79.4, β 65.1, γ 65.1
Ti 0.169 0.704 0.961
Ti 0.167 0.370 0.297
Ti 0.335 0.871 0.462
Ti 0.500 0.372 0.628
Ti 0.834 0.038 0.296
Ti 0.835 0.704 0.629
Sn 0.502 0.037 0.962
Sn 0.668 0.537 0.128
Pb 0.001 0.205 0.796
Br 0.453 0.375 0.469
Br 0.216 0.863 0.958
Br 0.455 0.705 0.128
Br 0.037 0.545 0.631
Br 0.461 0.036 0.792
Br 0.369 0.212 0.299
Br 0.632 0.039 0.457
Br 0.220 0.206 0.621
Br 0.622 0.368 0.131
Br 0.377 0.870 0.623
Br 0.632 0.701 0.787
Br 0.370 0.542 0.960
Br 0.787 0.040 0.137
Br 0.546 0.531 0.625
Br 0.782 0.379 0.793
Br 0.205 0.532 0.299
Br 0.796 0.702 0.467
Br 0.542 0.208 0.964
Br 0.967 0.706 0.123
Br 0.537 0.872 0.303
Br 0.955 0.030 0.796
Br 0.713 0.537 0.297
Br 0.964 0.367 0.455
Br 0.703 0.211 0.625
Br 0.123 0.706 0.802
Br 0.880 0.196 0.294
Br 0.133 0.031 0.461
Br 0.714 0.871 0.965
Br 0.129 0.369 0.134
Br 0.874 0.865 0.629
Br 0.299 0.374 0.790
Br 0.880 0.538 0.960
Br 0.292 0.711 0.463
Br 0.048 0.202 0.970
Br 0.289 0.034 0.129
Br 0.035 0.876 0.294
Ti has 4 Br at 2.31–2.32 Å; Sn has 4 Br at 2.43–2.44 Å; Pb has 4 Br at 2.52 Å.
Volume 33.82 Å³/atom. Energy +0.1 meV/atom.
By those neighbours, no two Ti share an anion; no two Sn share an anion; no two Pb share an anion. All the bonds between cations and anions together form isolated groups.

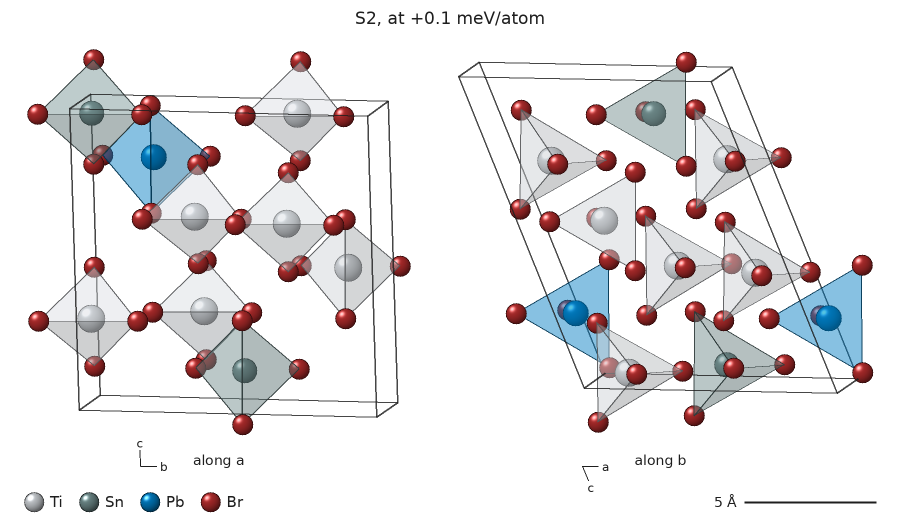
S2, at +0.1 meV/atom, seen along a (left) and along b (right), with its conventional cell outlined. Polyhedra are drawn round Ti, Sn and Pb.

S3, with 45 atoms in the cell that was calculated:
P1; a 10.986, b 12.982, c 12.982, α 79.3, β 65.0, γ 65.0
Ti 0.832 0.296 0.040
Ti 0.833 0.630 0.704
Ti 0.666 0.130 0.538
Ti 0.499 0.629 0.373
Ti 0.498 0.964 0.038
Ti 0.165 0.297 0.372
Sn 0.331 0.464 0.873
Sn 0.166 0.963 0.705
Pb 0.999 0.796 0.204
Br 0.297 0.625 0.531
Br 0.034 0.138 0.044
Br 0.286 0.296 0.874
Br 0.212 0.456 0.369
Br 0.296 0.966 0.200
Br 0.878 0.789 0.702
Br 0.124 0.962 0.536
Br 0.046 0.795 0.378
Br 0.119 0.632 0.870
Br 0.867 0.132 0.378
Br 0.118 0.299 0.213
Br 0.869 0.458 0.041
Br 0.952 0.960 0.871
Br 0.701 0.470 0.376
Br 0.951 0.622 0.207
Br 0.034 0.468 0.702
Br 0.963 0.299 0.534
Br 0.699 0.802 0.037
Br 0.794 0.294 0.878
Br 0.707 0.130 0.699
Br 0.779 0.970 0.204
Br 0.544 0.464 0.704
Br 0.786 0.633 0.546
Br 0.537 0.791 0.374
Br 0.629 0.294 0.199
Br 0.380 0.798 0.707
Br 0.624 0.969 0.538
Br 0.545 0.123 0.036
Br 0.632 0.631 0.867
Br 0.367 0.135 0.370
Br 0.461 0.627 0.210
Br 0.377 0.462 0.041
Br 0.464 0.290 0.536
Br 0.219 0.798 0.031
Br 0.453 0.967 0.879
Br 0.207 0.133 0.707
Ti has 4 Br at 2.32 Å; Sn has 4 Br at 2.43–2.44 Å; Pb has 4 Br at 2.52 Å.
Volume 33.82 Å³/atom. Energy +0.1 meV/atom.
By those neighbours, no two Ti share an anion; no two Sn share an anion; no two Pb share an anion. All the bonds between cations and anions together form isolated groups.

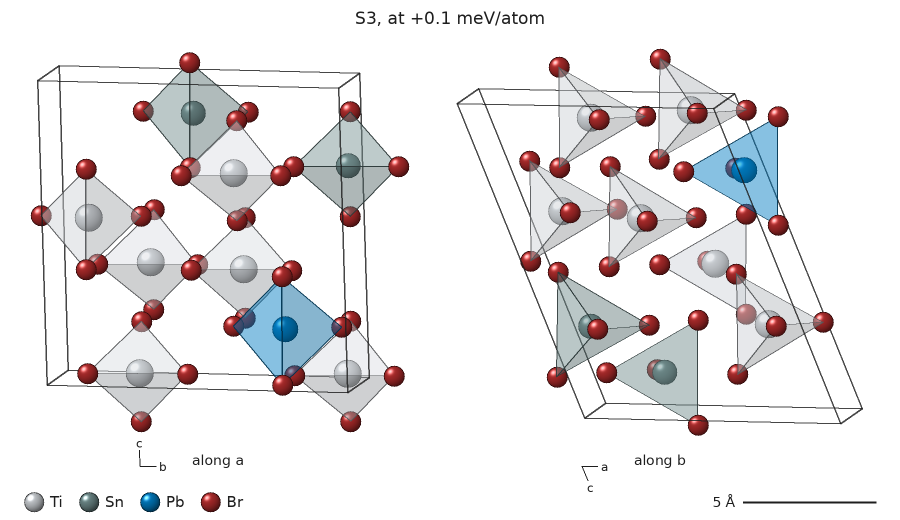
S3, at +0.1 meV/atom, seen along a (left) and along b (right), with its conventional cell outlined. Polyhedra are drawn round Ti, Sn and Pb.

S4, with 45 atoms in the cell that was calculated:
P1; a 10.973, b 12.983, c 12.987, α 79.4, β 65.1, γ 65.1
Ti 0.166 0.704 0.964
Ti 0.168 0.370 0.297
Ti 0.502 0.371 0.629
Ti 0.500 0.037 0.964
Ti 0.667 0.537 0.130
Ti 0.834 0.039 0.295
Sn 0.333 0.871 0.463
Sn 0.834 0.704 0.630
Pb 0.001 0.204 0.796
Br 0.456 0.374 0.470
Br 0.213 0.863 0.961
Br 0.465 0.697 0.129
Br 0.047 0.538 0.634
Br 0.462 0.036 0.802
Br 0.371 0.212 0.299
Br 0.632 0.040 0.457
Br 0.220 0.206 0.622
Br 0.624 0.376 0.131
Br 0.378 0.870 0.632
Br 0.621 0.702 0.797
Br 0.367 0.542 0.963
Br 0.786 0.042 0.137
Br 0.547 0.530 0.626
Br 0.780 0.378 0.795
Br 0.206 0.532 0.298
Br 0.793 0.702 0.460
Br 0.538 0.199 0.966
Br 0.964 0.706 0.125
Br 0.546 0.872 0.295
Br 0.953 0.030 0.798
Br 0.710 0.535 0.290
Br 0.965 0.367 0.455
Br 0.703 0.209 0.627
Br 0.120 0.706 0.805
Br 0.880 0.197 0.293
Br 0.122 0.040 0.461
Br 0.702 0.877 0.968
Br 0.129 0.369 0.135
Br 0.874 0.874 0.631
Br 0.301 0.372 0.791
Br 0.870 0.538 0.970
Br 0.289 0.703 0.464
Br 0.048 0.203 0.970
Br 0.298 0.034 0.123
Br 0.035 0.877 0.293
Ti has 4 Br at 2.31–2.32 Å; Sn has 4 Br at 2.43–2.44 Å; Pb has 4 Br at 2.52 Å.
Volume 33.81 Å³/atom. Energy +0.1 meV/atom.
By those neighbours, no two Ti share an anion; no two Sn share an anion; no two Pb share an anion. All the bonds between cations and anions together form isolated groups.

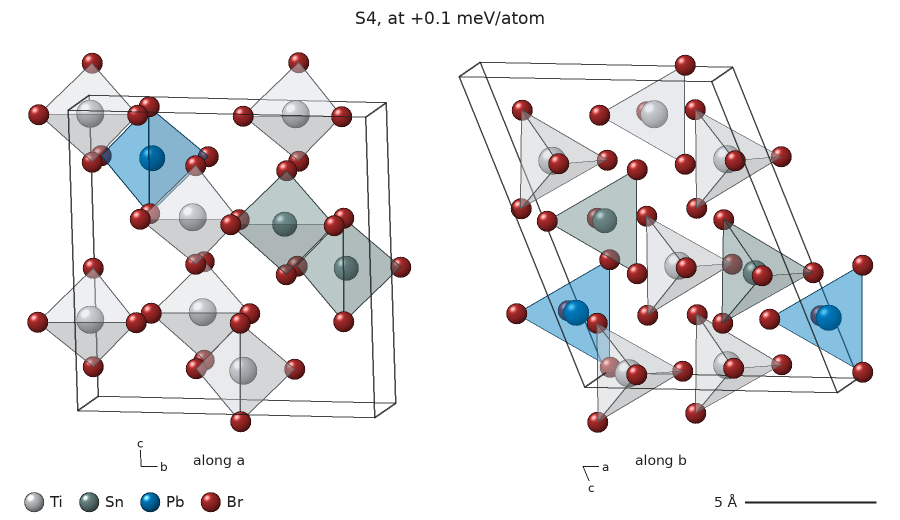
S4, at +0.1 meV/atom, seen along a (left) and along b (right), with its conventional cell outlined. Polyhedra are drawn round Ti, Sn and Pb.

S5, with 45 atoms in the cell that was calculated:
P1; a 10.971, b 12.981, c 12.983, α 79.4, β 65.1, γ 65.1
Ti 0.165 0.963 0.704
Ti 0.168 0.296 0.369
Ti 0.332 0.463 0.870
Ti 0.499 0.964 0.036
Ti 0.833 0.297 0.037
Ti 0.831 0.630 0.704
Sn 0.666 0.130 0.537
Sn 0.999 0.797 0.203
Pb 0.500 0.630 0.370
Br 0.720 0.459 0.373
Br 0.963 0.960 0.862
Br 0.711 0.129 0.705
Br 0.785 0.632 0.545
Br 0.700 0.803 0.034
Br 0.122 0.299 0.210
Br 0.872 0.459 0.038
Br 0.955 0.628 0.204
Br 0.879 0.131 0.369
Br 0.130 0.623 0.870
Br 0.877 0.789 0.702
Br 0.128 0.961 0.542
Br 0.036 0.139 0.039
Br 0.280 0.626 0.542
Br 0.044 0.795 0.372
Br 0.967 0.297 0.531
Br 0.032 0.468 0.703
Br 0.297 0.966 0.198
Br 0.203 0.125 0.706
Br 0.290 0.303 0.871
Br 0.210 0.799 0.034
Br 0.454 0.299 0.536
Br 0.214 0.456 0.367
Br 0.457 0.628 0.194
Br 0.367 0.804 0.708
Br 0.631 0.293 0.195
Br 0.375 0.462 0.031
Br 0.451 0.968 0.878
Br 0.370 0.135 0.368
Br 0.629 0.632 0.865
Br 0.542 0.806 0.372
Br 0.620 0.962 0.539
Br 0.534 0.464 0.710
Br 0.788 0.966 0.201
Br 0.545 0.123 0.033
Br 0.794 0.295 0.875
Ti has 4 Br at 2.31–2.32 Å; Sn has 4 Br at 2.44 Å; Pb has 4 Br at 2.52 Å.
Volume 33.81 Å³/atom. Energy +0.1 meV/atom.
By those neighbours, no two Ti share an anion; no two Sn share an anion; no two Pb share an anion. All the bonds between cations and anions together form isolated groups.

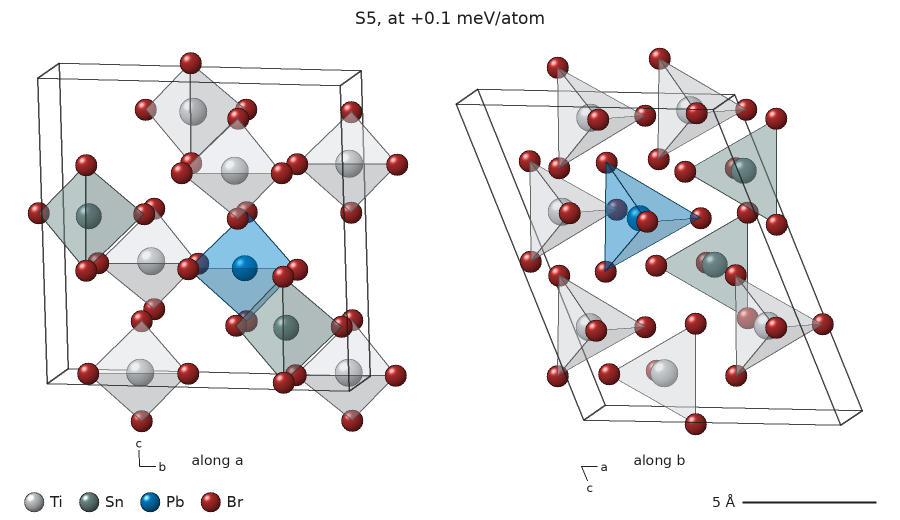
S5, at +0.1 meV/atom, seen along a (left) and along b (right), with its conventional cell outlined. Polyhedra are drawn round Ti, Sn and Pb.

S6, with 45 atoms in the cell that was calculated:
C2; a 19.982, b 16.564, c 10.990, α 90.0, β 123.2, γ 90.0
Ti 4c 0.833 0.206 0.332
Ti 4c 0.333 0.371 0.333
Ti 2b 0.000 0.540 0.500
Ti 2a 0.000 0.706 0.000
Sn 4c 0.334 0.539 0.834
Pb 2a 0.000 0.373 0.000
Br 4c 0.245 0.287 0.621
Br 4c 0.249 0.623 0.621
Br 4c 0.084 0.286 0.221
Br 4c 0.749 0.452 0.629
Br 4c 0.911 0.791 0.536
Br 4c 0.918 0.626 0.798
Br 4c 0.417 0.454 0.788
Br 4c 0.920 0.459 0.541
Br 4c 0.914 0.125 0.533
Br 4c 0.078 0.786 0.953
Br 4c 0.089 0.287 0.712
Br 4c 0.083 0.125 0.954
Br 4c 0.089 0.459 0.957
Br 4c 0.585 0.452 0.704
Br 4c 0.251 0.626 0.130
Br 4c 0.079 0.620 0.701
Br 4c 0.750 0.454 0.121
Br 4c 0.256 0.290 0.131
Ti has 4 Br at 2.32 Å; Sn has 4 Br at 2.44 Å; Pb has 4 Br at 2.52 Å.
Volume 33.82 Å³/atom. Energy +0.1 meV/atom.
By those neighbours, no two Ti share an anion; no two Sn share an anion; no two Pb share an anion. All the bonds between cations and anions together form isolated groups.

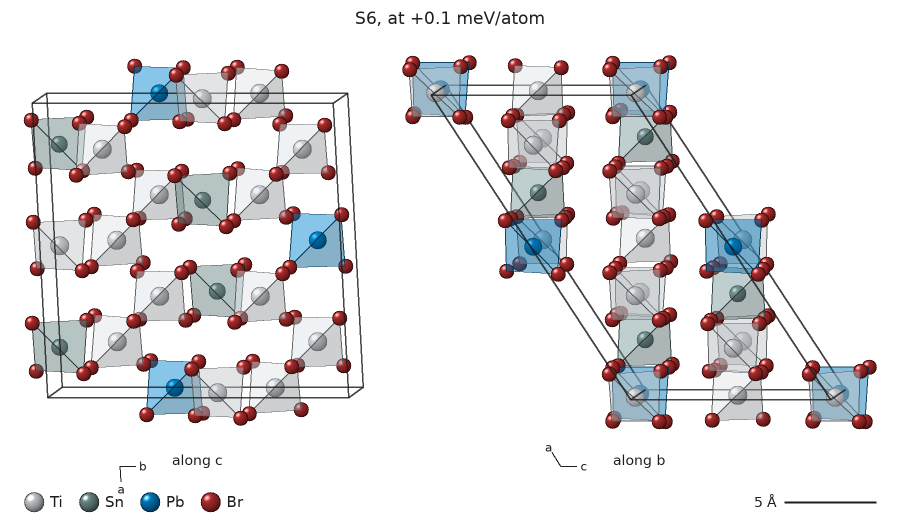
S6, at +0.1 meV/atom, seen along c (left) and along b (right), with its conventional cell outlined. Polyhedra are drawn round Ti, Sn and Pb.

S7, with 45 atoms in the cell that was calculated:
I222; a 10.954, b 16.600, c 16.739, α 90.0, β 90.0, γ 90.0
Ti 8k 0.999 0.833 0.333
Ti 4j 0.500 0.000 0.334
Sn 4g 0.500 0.334 0.500
Pb 2b 0.500 0.000 0.000
Br 8k 0.876 0.753 0.745
Br 8k 0.378 0.919 0.254
Br 8k 0.630 0.752 0.582
Br 8k 0.126 0.247 0.411
Br 8k 0.873 0.917 0.914
Br 8k 0.377 0.080 0.413
Br 8k 0.132 0.588 0.413
Br 8k 0.120 0.913 0.415
Br 8k 0.122 0.086 0.252
Ti has 4 Br at 2.31–2.32 Å; Sn has 4 Br at 2.44 Å; Pb has 4 Br at 2.52 Å.
Volume 33.82 Å³/atom. Energy +0.2 meV/atom.
By those neighbours, no two Ti share an anion; no two Sn share an anion; no two Pb share an anion. All the bonds between cations and anions together form isolated groups.

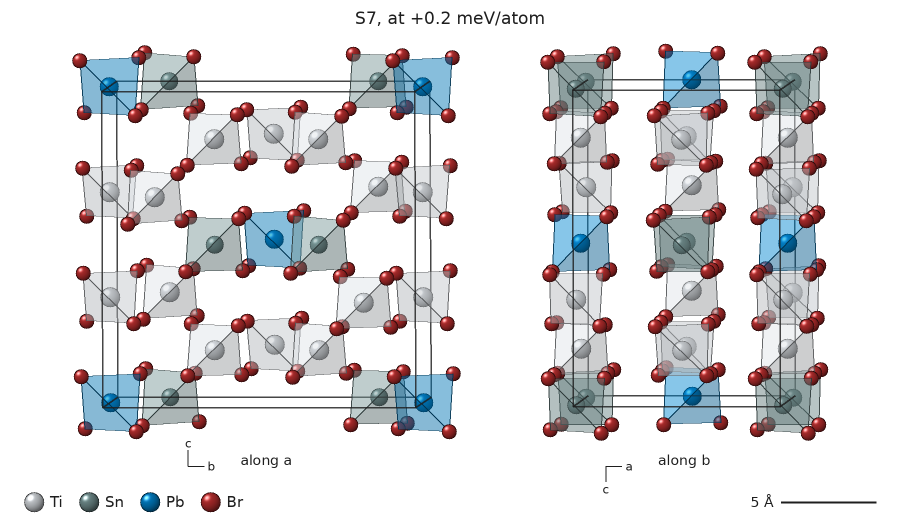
S7, at +0.2 meV/atom, seen along a (left) and along b (right), with its conventional cell outlined. Polyhedra are drawn round Ti, Sn and Pb.

S8, with 45 atoms in the cell that was calculated:
C2; a 19.869, b 16.729, c 10.994, α 90.0, β 123.6, γ 90.0
Ti 4c 0.167 0.536 0.667
Ti 2a 0.000 0.536 0.000
Ti 4c 0.667 0.370 0.667
Ti 2a 0.000 0.203 0.000
Sn 4c 0.166 0.203 0.666
Pb 2a 0.000 0.869 0.000
Br 4c 0.751 0.621 0.619
Br 4c 0.247 0.614 0.871
Br 4c 0.081 0.615 0.959
Br 4c 0.251 0.291 0.375
Br 4c 0.917 0.117 0.290
Br 4c 0.752 0.458 0.376
Br 4c 0.587 0.451 0.466
Br 4c 0.081 0.123 0.202
Br 4c 0.919 0.456 0.797
Br 4c 0.412 0.456 0.046
Br 4c 0.251 0.448 0.128
Br 4c 0.087 0.455 0.708
Br 4c 0.251 0.284 0.883
Br 4c 0.080 0.283 0.958
Br 4c 0.914 0.617 0.534
Br 4c 0.913 0.788 0.294
Br 4c 0.917 0.289 0.544
Br 4c 0.088 0.783 0.221
Ti has 4 Br at 2.31–2.32 Å; Sn has 4 Br at 2.43–2.44 Å; Pb has 4 Br at 2.52 Å.
Volume 33.82 Å³/atom. Energy +0.2 meV/atom.
By those neighbours, no two Ti share an anion; no two Sn share an anion; no two Pb share an anion. All the bonds between cations and anions together form isolated groups.

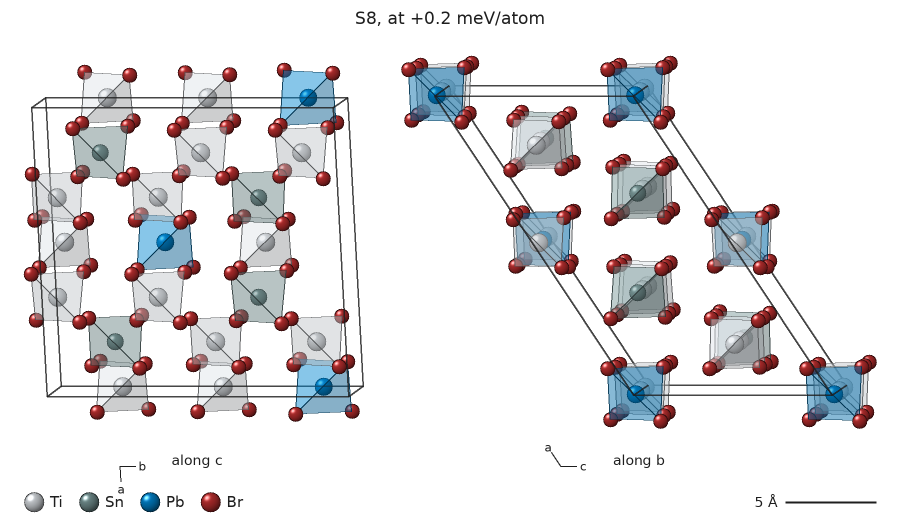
S8, at +0.2 meV/atom, seen along c (left) and along b (right), with its conventional cell outlined. Polyhedra are drawn round Ti, Sn and Pb.

S9, with 45 atoms in the cell that was calculated:
P1; a 10.976, b 12.981, c 12.983, α 79.4, β 65.1, γ 65.1
Ti 0.832 0.038 0.297
Ti 0.667 0.537 0.131
Ti 0.501 0.372 0.628
Ti 0.333 0.871 0.463
Ti 0.167 0.704 0.964
Ti 0.166 0.370 0.297
Sn 0.833 0.704 0.630
Sn 0.500 0.037 0.963
Pb 0.999 0.205 0.796
Br 0.545 0.531 0.626
Br 0.785 0.041 0.138
Br 0.536 0.872 0.304
Br 0.964 0.367 0.455
Br 0.541 0.207 0.965
Br 0.620 0.701 0.796
Br 0.368 0.542 0.963
Br 0.780 0.379 0.795
Br 0.374 0.870 0.624
Br 0.624 0.376 0.132
Br 0.369 0.212 0.299
Br 0.631 0.040 0.458
Br 0.213 0.863 0.961
Br 0.455 0.374 0.469
Br 0.219 0.206 0.622
Br 0.792 0.702 0.461
Br 0.206 0.532 0.299
Br 0.458 0.036 0.793
Br 0.034 0.877 0.295
Br 0.464 0.697 0.131
Br 0.046 0.204 0.971
Br 0.292 0.710 0.462
Br 0.046 0.538 0.634
Br 0.299 0.373 0.790
Br 0.879 0.197 0.295
Br 0.122 0.705 0.805
Br 0.868 0.538 0.971
Br 0.288 0.034 0.130
Br 0.876 0.873 0.631
Br 0.127 0.370 0.135
Br 0.703 0.211 0.626
Br 0.132 0.031 0.461
Br 0.709 0.537 0.291
Br 0.953 0.030 0.797
Br 0.711 0.870 0.968
Br 0.965 0.705 0.125
Ti has 4 Br at 2.31–2.32 Å; Sn has 4 Br at 2.43–2.44 Å; Pb has 4 Br at 2.52 Å.
Volume 33.83 Å³/atom. Energy +0.2 meV/atom.
By those neighbours, no two Ti share an anion; no two Sn share an anion; no two Pb share an anion. All the bonds between cations and anions together form isolated groups.

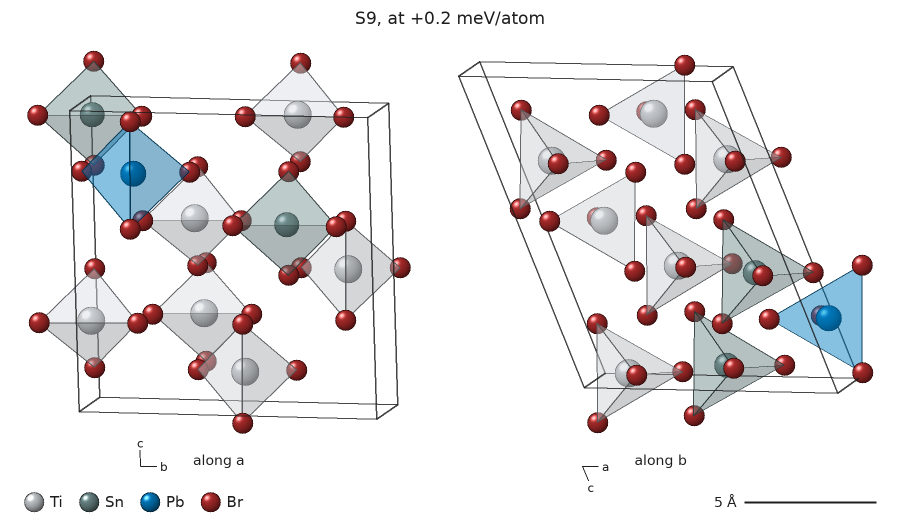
S9, at +0.2 meV/atom, seen along a (left) and along b (right), with its conventional cell outlined. Polyhedra are drawn round Ti, Sn and Pb.

S10, with 45 atoms in the cell that was calculated:
C2; a 19.978, b 16.566, c 10.993, α 90.0, β 123.2, γ 90.0
Ti 4c 0.666 0.371 0.166
Ti 4c 0.833 0.704 0.333
Ti 2b 0.000 0.371 0.500
Ti 2b 0.000 0.036 0.500
Sn 4c 0.167 0.537 0.167
Pb 2a 0.000 0.205 0.000
Br 4c 0.079 0.452 0.456
Br 4c 0.588 0.452 0.213
Br 4c 0.087 0.785 0.464
Br 4c 0.914 0.452 0.046
Br 4c 0.081 0.117 0.461
Br 4c 0.249 0.453 0.381
Br 4c 0.253 0.290 0.633
Br 4c 0.087 0.292 0.220
Br 4c 0.247 0.624 0.626
Br 4c 0.081 0.621 0.209
Br 4c 0.085 0.791 0.964
Br 4c 0.086 0.117 0.953
Br 4c 0.086 0.624 0.708
Br 4c 0.082 0.291 0.702
Br 4c 0.745 0.452 0.121
Br 4c 0.255 0.285 0.132
Br 4c 0.578 0.455 0.701
Br 4c 0.252 0.621 0.125
Ti has 4 Br at 2.31–2.32 Å; Sn has 4 Br at 2.43–2.44 Å; Pb has 4 Br at 2.52 Å.
Volume 33.83 Å³/atom. Energy +0.2 meV/atom.
By those neighbours, no two Ti share an anion; no two Sn share an anion; no two Pb share an anion. All the bonds between cations and anions together form isolated groups.

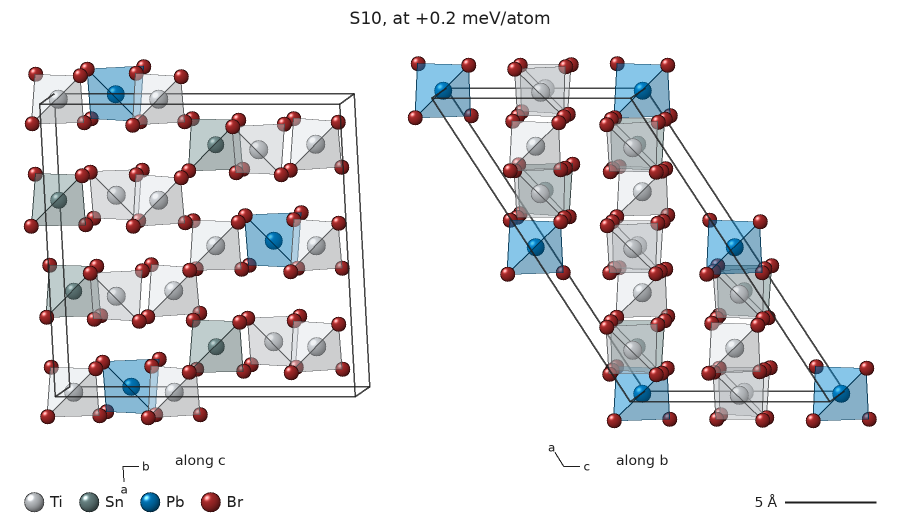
S10, at +0.2 meV/atom, seen along c (left) and along b (right), with its conventional cell outlined. Polyhedra are drawn round Ti, Sn and Pb.

S11, with 45 atoms in the cell that was calculated:
C2; a 20.000, b 16.582, c 10.966, α 90.0, β 123.2, γ 90.0
Ti 4c 0.667 0.629 0.166
Ti 4c 0.167 0.462 0.169
Ti 4c 0.834 0.296 0.334
Sn 2b 0.000 0.962 0.500
Sn 2a 0.000 0.796 0.000
Pb 2b 0.000 0.630 0.500
Br 4c 0.084 0.542 0.719
Br 4c 0.589 0.549 0.963
Br 4c 0.086 0.216 0.710
Br 4c 0.911 0.543 0.785
Br 4c 0.086 0.878 0.713
Br 4c 0.245 0.543 0.123
Br 4c 0.252 0.709 0.874
Br 4c 0.084 0.711 0.956
Br 4c 0.246 0.376 0.868
Br 4c 0.086 0.382 0.967
Br 4c 0.085 0.209 0.205
Br 4c 0.084 0.881 0.211
Br 4c 0.087 0.376 0.464
Br 4c 0.089 0.716 0.457
Br 4c 0.745 0.548 0.368
Br 4c 0.254 0.715 0.376
Br 4c 0.581 0.547 0.450
Br 4c 0.248 0.382 0.371
Ti has 4 Br at 2.31–2.32 Å; Sn has 4 Br at 2.43–2.44 Å; Pb has 4 Br at 2.52 Å.
Volume 33.82 Å³/atom. Energy +0.2 meV/atom.
By those neighbours, no two Ti share an anion; no two Sn share an anion; no two Pb share an anion. All the bonds between cations and anions together form isolated groups.

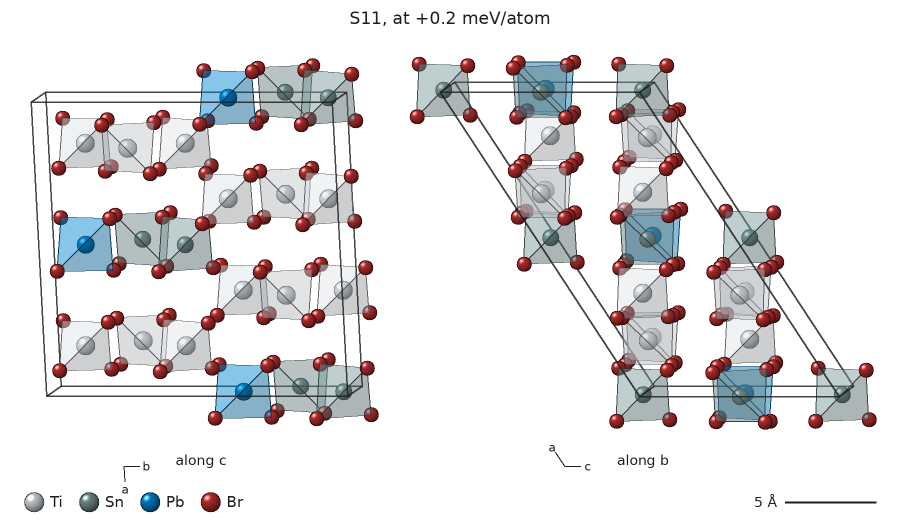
S11, at +0.2 meV/atom, seen along c (left) and along b (right), with its conventional cell outlined. Polyhedra are drawn round Ti, Sn and Pb.

S12, with 45 atoms in the cell that was calculated:
P1; a 10.999, b 12.981, c 12.984, α 79.2, β 65.0, γ 65.0
Ti 0.835 0.038 0.293
Ti 0.832 0.704 0.628
Ti 0.666 0.538 0.127
Ti 0.499 0.371 0.628
Ti 0.500 0.038 0.961
Ti 0.999 0.205 0.795
Sn 0.333 0.872 0.461
Sn 0.166 0.704 0.962
Pb 0.166 0.372 0.293
Br 0.545 0.530 0.626
Br 0.789 0.041 0.134
Br 0.546 0.872 0.293
Br 0.946 0.369 0.465
Br 0.539 0.199 0.963
Br 0.631 0.700 0.787
Br 0.379 0.534 0.960
Br 0.797 0.365 0.794
Br 0.378 0.871 0.630
Br 0.625 0.377 0.128
Br 0.387 0.201 0.298
Br 0.634 0.039 0.455
Br 0.216 0.870 0.959
Br 0.454 0.374 0.468
Br 0.200 0.207 0.634
Br 0.794 0.702 0.466
Br 0.210 0.547 0.296
Br 0.461 0.037 0.800
Br 0.036 0.877 0.292
Br 0.466 0.699 0.126
Br 0.042 0.204 0.955
Br 0.288 0.703 0.462
Br 0.034 0.544 0.631
Br 0.297 0.372 0.789
Br 0.879 0.198 0.290
Br 0.115 0.707 0.796
Br 0.868 0.538 0.967
Br 0.298 0.035 0.120
Br 0.870 0.866 0.630
Br 0.123 0.369 0.119
Br 0.700 0.210 0.627
Br 0.121 0.040 0.460
Br 0.708 0.536 0.288
Br 0.956 0.045 0.795
Br 0.702 0.879 0.964
Br 0.953 0.706 0.132
Ti has 4 Br at 2.31–2.32 Å; Sn has 4 Br at 2.43–2.44 Å; Pb has 4 Br at 2.52 Å.
Volume 33.83 Å³/atom. Energy +0.2 meV/atom.
By those neighbours, no two Ti share an anion; no two Sn share an anion; no two Pb share an anion. All the bonds between cations and anions together form isolated groups.

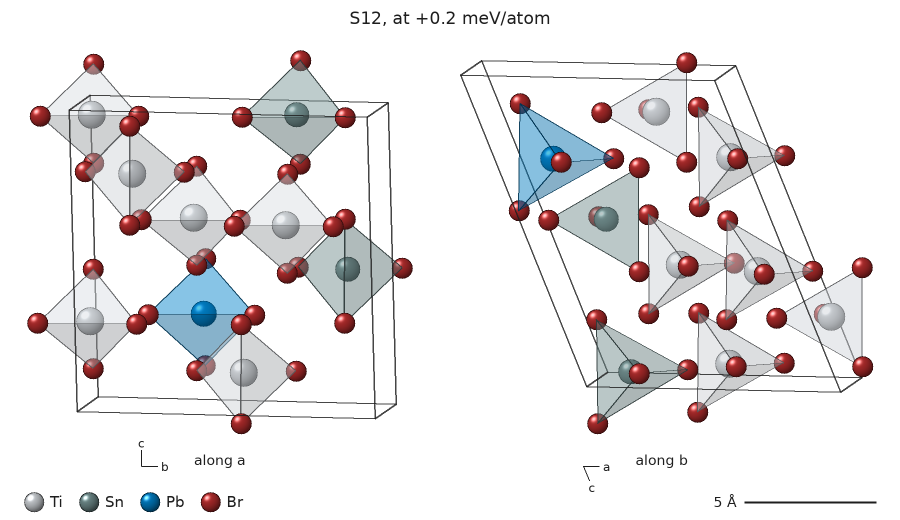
S12, at +0.2 meV/atom, seen along a (left) and along b (right), with its conventional cell outlined. Polyhedra are drawn round Ti, Sn and Pb.

S13, with 45 atoms in the cell that was calculated:
P1; a 10.978, b 12.976, c 12.978, α 79.4, β 65.2, γ 65.2
Ti 0.036 0.291 0.633
Ti 0.038 0.625 0.300
Ti 0.701 0.959 0.633
Ti 0.536 0.459 0.467
Ti 0.371 0.293 0.965
Ti 0.204 0.792 0.798
Sn 0.869 0.126 0.132
Sn 0.703 0.627 0.967
Pb 0.370 0.959 0.298
Br 0.490 0.623 0.133
Br 0.238 0.132 0.636
Br 0.494 0.298 0.468
Br 0.416 0.452 0.962
Br 0.499 0.961 0.794
Br 0.083 0.784 0.298
Br 0.326 0.958 0.123
Br 0.245 0.791 0.960
Br 0.334 0.618 0.466
Br 0.081 0.128 0.963
Br 0.324 0.295 0.806
Br 0.076 0.453 0.634
Br 0.151 0.955 0.470
Br 0.917 0.461 0.970
Br 0.162 0.631 0.798
Br 0.239 0.464 0.299
Br 0.170 0.294 0.127
Br 0.903 0.798 0.632
Br 0.998 0.290 0.471
Br 0.914 0.125 0.301
Br 0.002 0.952 0.797
Br 0.738 0.459 0.307
Br 0.993 0.627 0.140
Br 0.745 0.797 0.968
Br 0.834 0.288 0.791
Br 0.589 0.787 0.304
Br 0.826 0.957 0.133
Br 0.748 0.119 0.630
Br 0.836 0.625 0.461
Br 0.573 0.132 0.963
Br 0.662 0.624 0.797
Br 0.579 0.458 0.627
Br 0.658 0.295 0.131
Br 0.406 0.793 0.639
Br 0.656 0.962 0.474
Br 0.413 0.134 0.301
Ti has 4 Br at 2.31–2.32 Å; Sn has 4 Br at 2.43–2.44 Å; Pb has 4 Br at 2.52 Å.
Volume 33.83 Å³/atom. Energy +0.2 meV/atom.
By those neighbours, no two Ti share an anion; no two Sn share an anion; no two Pb share an anion. All the bonds between cations and anions together form isolated groups.

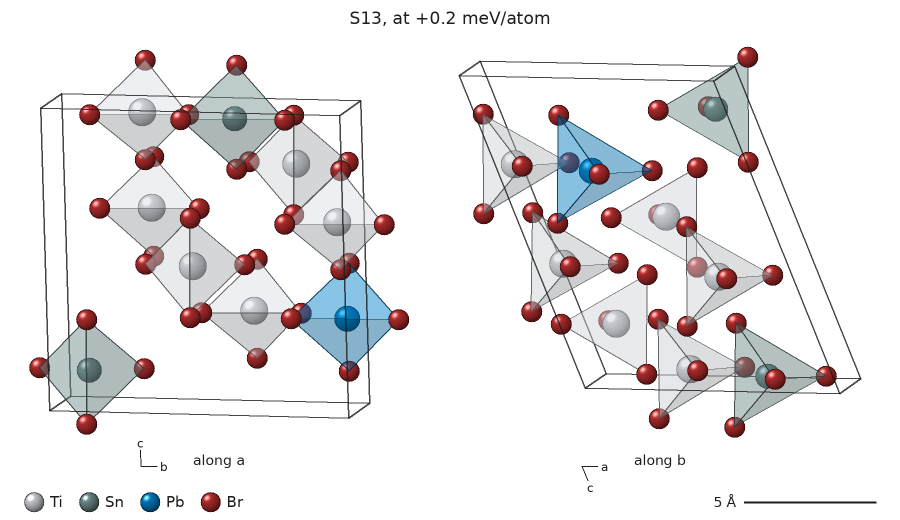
S13, at +0.2 meV/atom, seen along a (left) and along b (right), with its conventional cell outlined. Polyhedra are drawn round Ti, Sn and Pb.

S14, with 45 atoms in the cell that was calculated:
P1; a 10.998, b 12.973, c 12.973, α 79.3, β 65.1, γ 65.1
Ti 0.165 0.297 0.371
Ti 0.497 0.965 0.038
Ti 0.665 0.131 0.537
Ti 0.832 0.296 0.039
Ti 0.833 0.631 0.704
Ti 0.998 0.798 0.204
Sn 0.332 0.465 0.871
Sn 0.498 0.631 0.372
Pb 0.166 0.964 0.703
Br 0.711 0.465 0.374
Br 0.945 0.961 0.875
Br 0.707 0.130 0.698
Br 0.788 0.633 0.544
Br 0.698 0.803 0.037
Br 0.118 0.300 0.212
Br 0.870 0.458 0.040
Br 0.957 0.637 0.204
Br 0.867 0.132 0.377
Br 0.120 0.633 0.870
Br 0.877 0.791 0.701
Br 0.121 0.963 0.528
Br 0.033 0.138 0.042
Br 0.285 0.627 0.538
Br 0.040 0.798 0.365
Br 0.964 0.298 0.533
Br 0.034 0.469 0.703
Br 0.295 0.967 0.199
Br 0.209 0.139 0.706
Br 0.286 0.296 0.873
Br 0.199 0.801 0.044
Br 0.464 0.291 0.535
Br 0.211 0.457 0.368
Br 0.456 0.630 0.202
Br 0.386 0.793 0.708
Br 0.630 0.293 0.197
Br 0.377 0.464 0.040
Br 0.453 0.968 0.878
Br 0.367 0.136 0.369
Br 0.632 0.632 0.866
Br 0.540 0.801 0.373
Br 0.624 0.970 0.537
Br 0.545 0.464 0.703
Br 0.796 0.958 0.204
Br 0.544 0.124 0.036
Br 0.794 0.295 0.876
Ti has 4 Br at 2.31–2.32 Å; Sn has 4 Br at 2.43–2.44 Å; Pb has 4 Br at 2.52 Å.
Volume 33.84 Å³/atom. Energy +0.3 meV/atom.
By those neighbours, no two Ti share an anion; no two Sn share an anion; no two Pb share an anion. All the bonds between cations and anions together form isolated groups.

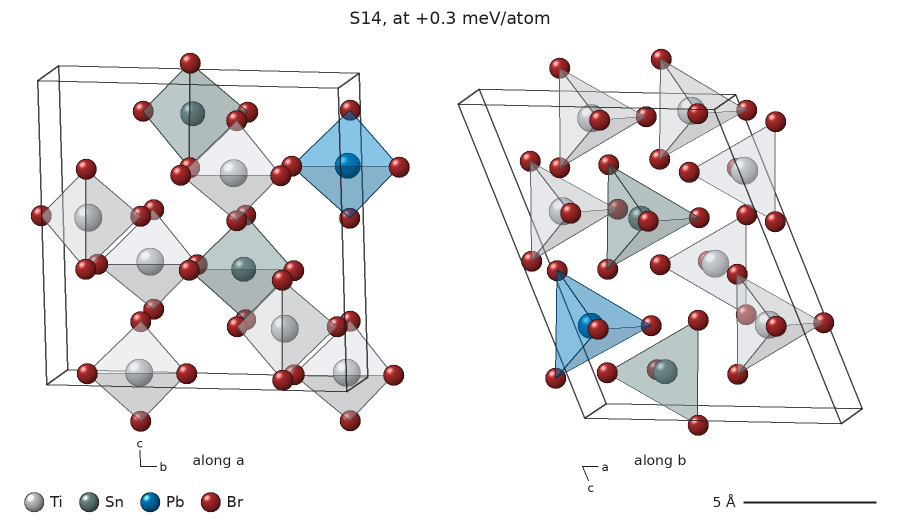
S14, at +0.3 meV/atom, seen along a (left) and along b (right), with its conventional cell outlined. Polyhedra are drawn round Ti, Sn and Pb.

S15, with 45 atoms in the cell that was calculated:
P1; a 10.985, b 12.972, c 12.977, α 79.4, β 65.1, γ 65.1
Ti 0.171 0.705 0.965
Ti 0.335 0.871 0.468
Ti 0.501 0.372 0.634
Ti 0.835 0.037 0.301
Ti 0.835 0.704 0.634
Ti 0.003 0.205 0.799
Sn 0.169 0.370 0.299
Sn 0.669 0.539 0.133
Pb 0.502 0.039 0.967
Br 0.455 0.374 0.475
Br 0.215 0.865 0.962
Br 0.457 0.707 0.132
Br 0.037 0.546 0.637
Br 0.459 0.037 0.792
Br 0.381 0.204 0.304
Br 0.634 0.038 0.462
Br 0.205 0.205 0.640
Br 0.625 0.370 0.134
Br 0.378 0.870 0.628
Br 0.633 0.701 0.793
Br 0.373 0.544 0.963
Br 0.791 0.039 0.141
Br 0.548 0.531 0.631
Br 0.802 0.365 0.798
Br 0.210 0.541 0.302
Br 0.796 0.703 0.473
Br 0.547 0.214 0.968
Br 0.970 0.706 0.127
Br 0.536 0.873 0.308
Br 0.961 0.044 0.799
Br 0.713 0.538 0.302
Br 0.957 0.367 0.466
Br 0.703 0.210 0.632
Br 0.125 0.707 0.806
Br 0.881 0.197 0.299
Br 0.132 0.031 0.468
Br 0.723 0.868 0.971
Br 0.128 0.369 0.129
Br 0.874 0.866 0.636
Br 0.299 0.373 0.795
Br 0.881 0.539 0.965
Br 0.293 0.710 0.469
Br 0.044 0.204 0.961
Br 0.282 0.034 0.138
Br 0.036 0.876 0.300
Ti has 4 Br at 2.31–2.32 Å; Sn has 4 Br at 2.43–2.44 Å; Pb has 4 Br at 2.52 Å.
Volume 33.83 Å³/atom. Energy +0.3 meV/atom.
By those neighbours, no two Ti share an anion; no two Sn share an anion; no two Pb share an anion. All the bonds between cations and anions together form isolated groups.

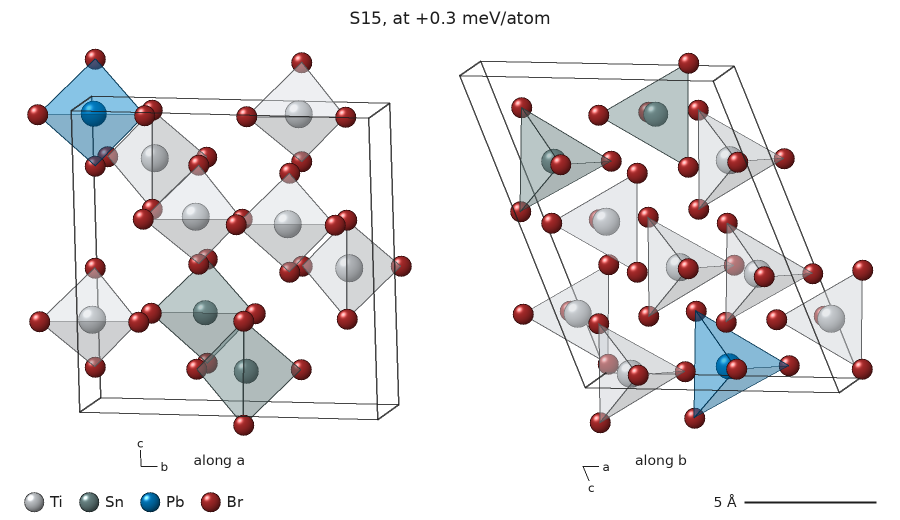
S15, at +0.3 meV/atom, seen along a (left) and along b (right), with its conventional cell outlined. Polyhedra are drawn round Ti, Sn and Pb.

S16, with 45 atoms in the cell that was calculated:
P1; a 10.971, b 12.995, c 12.998, α 79.3, β 65.0, γ 65.0
Ti 0.816 0.029 0.304
Ti 0.815 0.698 0.639
Ti 0.649 0.531 0.137
Ti 0.482 0.029 0.973
Ti 0.315 0.864 0.471
Ti 0.149 0.698 0.971
Sn 0.481 0.364 0.638
Sn 0.148 0.364 0.304
Pb 0.982 0.197 0.804
Br 0.530 0.531 0.635
Br 0.769 0.032 0.145
Br 0.517 0.864 0.311
Br 0.935 0.360 0.471
Br 0.521 0.190 0.974
Br 0.612 0.696 0.797
Br 0.351 0.536 0.970
Br 0.762 0.371 0.804
Br 0.358 0.863 0.631
Br 0.608 0.370 0.138
Br 0.190 0.533 0.306
Br 0.615 0.030 0.466
Br 0.196 0.856 0.968
Br 0.434 0.368 0.471
Br 0.202 0.197 0.630
Br 0.776 0.696 0.477
Br 0.446 0.691 0.137
Br 0.444 0.027 0.811
Br 0.018 0.868 0.302
Br 0.850 0.533 0.977
Br 0.029 0.195 0.979
Br 0.272 0.704 0.472
Br 0.017 0.539 0.642
Br 0.269 0.365 0.808
Br 0.862 0.189 0.301
Br 0.102 0.701 0.812
Br 0.363 0.198 0.306
Br 0.281 0.025 0.132
Br 0.855 0.859 0.640
Br 0.106 0.362 0.135
Br 0.693 0.194 0.637
Br 0.113 0.024 0.470
Br 0.691 0.532 0.297
Br 0.936 0.023 0.806
Br 0.685 0.870 0.975
Br 0.947 0.700 0.132
Ti has 4 Br at 2.31–2.32 Å; Sn has 4 Br at 2.43–2.44 Å; Pb has 4 Br at 2.52 Å.
Volume 33.84 Å³/atom. Energy +0.3 meV/atom.
By those neighbours, no two Ti share an anion; no two Sn share an anion; no two Pb share an anion. All the bonds between cations and anions together form isolated groups.

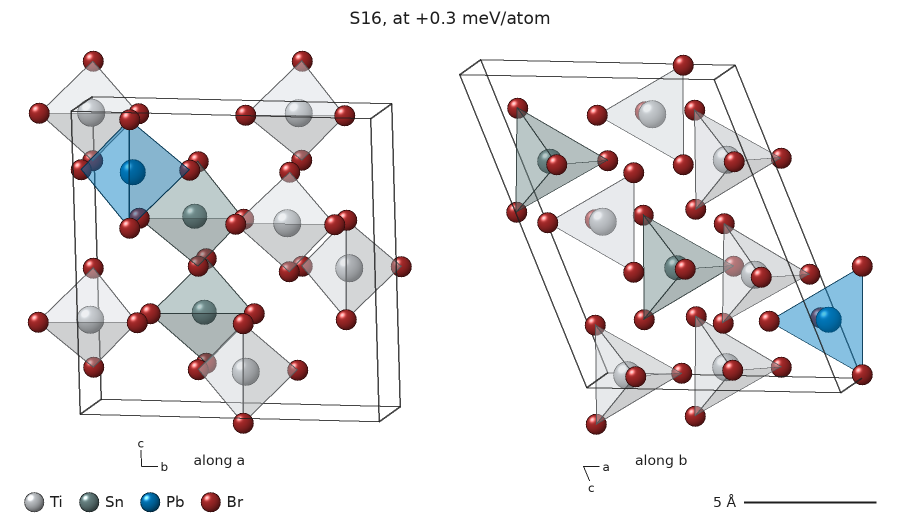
S16, at +0.3 meV/atom, seen along a (left) and along b (right), with its conventional cell outlined. Polyhedra are drawn round Ti, Sn and Pb.

S17, with 45 atoms in the cell that was calculated:
C2; a 23.531, b 10.992, c 16.564, α 90.0, β 134.7, γ 90.0
Ti 4c 0.667 0.166 0.999
Ti 4c 0.166 0.166 0.166
Ti 4c 0.499 0.666 0.332
Sn 4c 0.666 0.167 0.333
Pb 2b 0.500 0.167 0.500
Br 4c 0.251 0.298 0.501
Br 4c 0.745 0.042 0.997
Br 4c 0.246 0.289 0.164
Br 4c 0.423 0.543 0.672
Br 4c 0.752 0.786 0.839
Br 4c 0.585 0.034 0.336
Br 4c 0.581 0.785 0.494
Br 4c 0.754 0.045 0.674
Br 4c 0.086 0.288 0.166
Br 4c 0.587 0.033 0.674
Br 4c 0.579 0.790 0.827
Br 4c 0.585 0.046 0.998
Br 4c 0.251 0.540 0.334
Br 4c 0.590 0.291 0.841
Br 4c 0.586 0.300 0.499
Br 4c 0.581 0.294 0.164
Br 4c 0.582 0.545 0.670
Br 4c 0.087 0.044 0.006
Ti has 4 Br at 2.32 Å; Sn has 4 Br at 2.43–2.44 Å; Pb has 4 Br at 2.52 Å.
Volume 33.85 Å³/atom. Energy +0.3 meV/atom.
By those neighbours, no two Ti share an anion; no two Sn share an anion; no two Pb share an anion. All the bonds between cations and anions together form isolated groups.

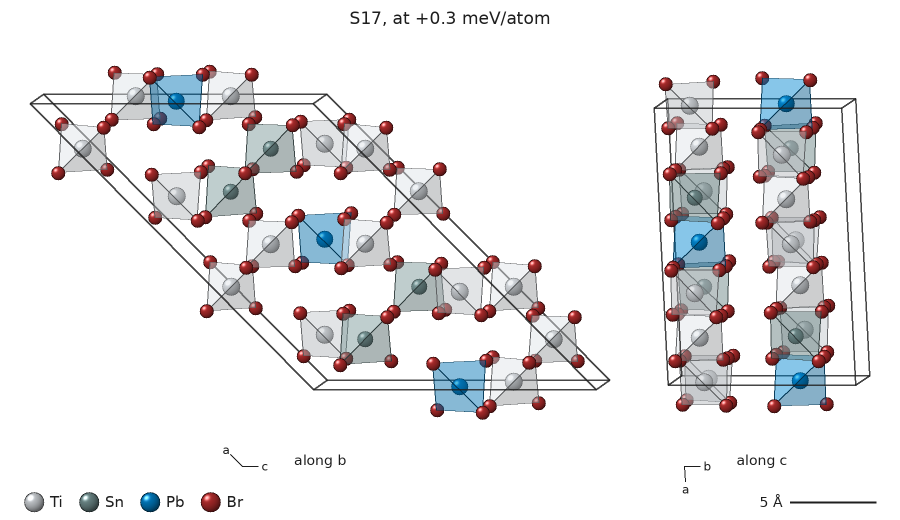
S17, at +0.3 meV/atom, seen along b (left) and along c (right), with its conventional cell outlined. Polyhedra are drawn round Ti, Sn and Pb.

S18, with 45 atoms in the cell that was calculated:
P1; a 10.973, b 12.986, c 12.998, α 79.3, β 65.1, γ 65.1
Ti 0.167 0.296 0.369
Ti 0.332 0.462 0.871
Ti 0.501 0.628 0.371
Ti 0.832 0.295 0.037
Ti 0.835 0.627 0.703
Ti 0.001 0.793 0.204
Sn 0.498 0.961 0.038
Sn 0.667 0.128 0.537
Pb 0.166 0.962 0.702
Br 0.703 0.469 0.374
Br 0.948 0.958 0.875
Br 0.711 0.128 0.705
Br 0.790 0.629 0.544
Br 0.710 0.792 0.037
Br 0.120 0.300 0.211
Br 0.872 0.457 0.039
Br 0.957 0.633 0.204
Br 0.878 0.130 0.368
Br 0.131 0.622 0.870
Br 0.881 0.786 0.700
Br 0.123 0.959 0.528
Br 0.034 0.136 0.041
Br 0.299 0.624 0.530
Br 0.044 0.791 0.364
Br 0.965 0.298 0.531
Br 0.037 0.466 0.702
Br 0.285 0.963 0.207
Br 0.209 0.137 0.704
Br 0.289 0.302 0.872
Br 0.203 0.794 0.044
Br 0.455 0.297 0.535
Br 0.213 0.455 0.366
Br 0.461 0.625 0.210
Br 0.386 0.790 0.706
Br 0.630 0.293 0.196
Br 0.375 0.462 0.031
Br 0.448 0.965 0.871
Br 0.368 0.134 0.368
Br 0.634 0.628 0.864
Br 0.539 0.789 0.372
Br 0.623 0.959 0.537
Br 0.535 0.462 0.711
Br 0.799 0.954 0.203
Br 0.548 0.128 0.036
Br 0.794 0.295 0.876
Ti has 4 Br at 2.31–2.32 Å; Sn has 4 Br at 2.43–2.44 Å; Pb has 4 Br at 2.52 Å.
Volume 33.84 Å³/atom. Energy +0.4 meV/atom.

S19, with 45 atoms in the cell that was calculated:
P1; a 10.994, b 12.980, c 12.997, α 79.2, β 65.0, γ 65.0
Ti 0.170 0.705 0.960
Ti 0.167 0.372 0.296
Ti 0.334 0.871 0.462
Ti 0.501 0.372 0.628
Ti 0.834 0.704 0.629
Ti 0.002 0.205 0.794
Sn 0.667 0.539 0.128
Sn 0.833 0.038 0.296
Pb 0.501 0.039 0.961
Br 0.453 0.376 0.470
Br 0.215 0.865 0.956
Br 0.455 0.707 0.127
Br 0.037 0.545 0.632
Br 0.457 0.037 0.786
Br 0.369 0.212 0.300
Br 0.620 0.040 0.464
Br 0.203 0.207 0.633
Br 0.622 0.370 0.130
Br 0.377 0.870 0.623
Br 0.632 0.701 0.787
Br 0.372 0.543 0.958
Br 0.785 0.041 0.129
Br 0.547 0.531 0.625
Br 0.800 0.366 0.792
Br 0.206 0.533 0.298
Br 0.795 0.703 0.468
Br 0.544 0.214 0.962
Br 0.969 0.705 0.122
Br 0.535 0.873 0.302
Br 0.960 0.045 0.794
Br 0.712 0.538 0.296
Br 0.965 0.369 0.455
Br 0.703 0.211 0.627
Br 0.124 0.707 0.801
Br 0.884 0.204 0.293
Br 0.132 0.032 0.463
Br 0.722 0.868 0.964
Br 0.130 0.371 0.134
Br 0.873 0.866 0.631
Br 0.299 0.374 0.790
Br 0.880 0.539 0.960
Br 0.291 0.711 0.464
Br 0.043 0.205 0.954
Br 0.281 0.036 0.133
Br 0.045 0.868 0.295
Ti has 4 Br at 2.31–2.32 Å; Sn has 4 Br at 2.43–2.44 Å; Pb has 4 Br at 2.52 Å.
Volume 33.85 Å³/atom. Energy +0.4 meV/atom.

S20, with 45 atoms in the cell that was calculated:
P1; a 10.982, b 12.988, c 12.997, α 79.3, β 65.1, γ 65.0
Ti 0.334 0.833 0.499
Ti 0.333 0.501 0.834
Ti 0.667 0.501 0.166
Ti 0.833 0.667 0.666
Ti 0.000 0.832 0.168
Ti 0.166 0.335 0.333
Sn 0.500 0.000 0.999
Sn 0.998 0.167 0.834
Pb 0.666 0.167 0.499
Br 0.620 0.504 0.008
Br 0.379 0.992 0.496
Br 0.632 0.827 0.664
Br 0.202 0.674 0.171
Br 0.887 0.996 0.502
Br 0.535 0.342 0.837
Br 0.786 0.169 0.003
Br 0.367 0.337 0.172
Br 0.790 0.507 0.667
Br 0.545 0.998 0.168
Br 0.798 0.829 0.327
Br 0.537 0.672 0.498
Br 0.950 0.171 0.666
Br 0.714 0.659 0.164
Br 0.964 0.495 0.332
Br 0.372 0.662 0.835
Br 0.962 0.830 0.007
Br 0.709 0.342 0.501
Br 0.133 0.833 0.661
Br 0.712 0.001 0.831
Br 0.125 0.174 0.334
Br 0.876 0.666 0.826
Br 0.130 0.499 0.993
Br 0.868 0.339 0.165
Br 0.288 0.835 0.341
Br 0.047 0.334 0.831
Br 0.287 0.169 0.000
Br 0.446 0.164 0.671
Br 0.294 0.500 0.672
Br 0.038 0.994 0.170
Br 0.465 0.503 0.328
Br 0.036 0.666 0.506
Br 0.455 0.831 0.000
Br 0.209 0.335 0.493
Br 0.622 0.165 0.324
Br 0.210 0.997 0.833
Ti has 4 Br at 2.31–2.32 Å; Sn has 4 Br at 2.43–2.44 Å; Pb has 4 Br at 2.52 Å.
Volume 33.86 Å³/atom. Energy +0.4 meV/atom.

S21, with 45 atoms in the cell that was calculated:
C2; a 19.937, b 16.579, c 11.007, α 90.0, β 123.2, γ 90.0
Ti 4c 0.667 0.371 0.167
Ti 4c 0.834 0.704 0.333
Ti 2b 0.000 0.371 0.500
Ti 2a 0.000 0.204 0.000
Sn 4c 0.167 0.537 0.167
Pb 2b 0.000 0.038 0.500
Br 4c 0.079 0.452 0.455
Br 4c 0.588 0.452 0.212
Br 4c 0.087 0.785 0.466
Br 4c 0.914 0.452 0.045
Br 4c 0.088 0.125 0.455
Br 4c 0.248 0.452 0.379
Br 4c 0.252 0.291 0.631
Br 4c 0.080 0.285 0.201
Br 4c 0.247 0.624 0.626
Br 4c 0.081 0.621 0.209
Br 4c 0.086 0.791 0.966
Br 4c 0.081 0.124 0.959
Br 4c 0.086 0.624 0.708
Br 4c 0.081 0.291 0.702
Br 4c 0.746 0.452 0.123
Br 4c 0.254 0.284 0.131
Br 4c 0.583 0.450 0.720
Br 4c 0.252 0.622 0.125
Ti has 4 Br at 2.31–2.32 Å; Sn has 4 Br at 2.43–2.44 Å; Pb has 4 Br at 2.52 Å.
Volume 33.84 Å³/atom. Energy +0.5 meV/atom.

S272, with 45 atoms in the cell that was calculated:
P1; a 10.646, b 13.214, c 13.560, α 110.0, β 102.3, γ 111.7
Ti 0.088 0.457 0.001
Ti 0.644 0.680 0.002
Ti 0.421 0.791 0.667
Ti 0.976 0.012 0.666
Ti 0.202 0.898 0.333
Ti 0.753 0.122 0.334
Sn 0.873 0.566 0.668
Sn 0.311 0.346 0.334
Pb 0.540 0.230 0.000
Br 0.309 0.086 0.494
Br 0.646 0.426 0.668
Br 0.479 0.260 0.825
Br 0.755 0.867 0.001
Br 0.592 0.707 0.164
Br 0.430 0.545 0.840
Br 0.803 0.599 0.002
Br 0.196 0.645 0.002
Br 0.700 0.149 0.495
Br 0.873 0.324 0.840
Br 0.582 0.712 0.668
Br 0.041 0.481 0.668
Br 0.653 0.435 0.173
Br 0.988 0.764 0.334
Br 0.816 0.596 0.500
Br 0.086 0.200 0.666
Br 0.924 0.038 0.827
Br 0.763 0.876 0.504
Br 0.137 0.933 0.666
Br 0.528 0.978 0.666
Br 0.034 0.484 0.162
Br 0.206 0.657 0.506
Br 0.913 0.043 0.333
Br 0.363 0.819 0.334
Br 0.984 0.763 0.837
Br 0.305 0.088 0.000
Br 0.148 0.925 0.172
Br 0.424 0.543 0.334
Br 0.256 0.372 0.504
Br 0.086 0.203 0.165
Br 0.479 0.261 0.334
Br 0.860 0.310 0.334
Br 0.367 0.819 0.828
Br 0.539 0.988 0.173
Br 0.248 0.377 0.000
Br 0.714 0.143 0.999
Ti has 4 Br at 2.31–2.32 Å; Sn has 4 Br at 2.43–2.44 Å; Pb has 4 Br at 2.52 Å.
Volume 34.11 Å³/atom. Energy +5.2 meV/atom.
By those neighbours, no two Ti share an anion; no two Sn share an anion; no two Pb share an anion. All the bonds between cations and anions together form isolated groups.

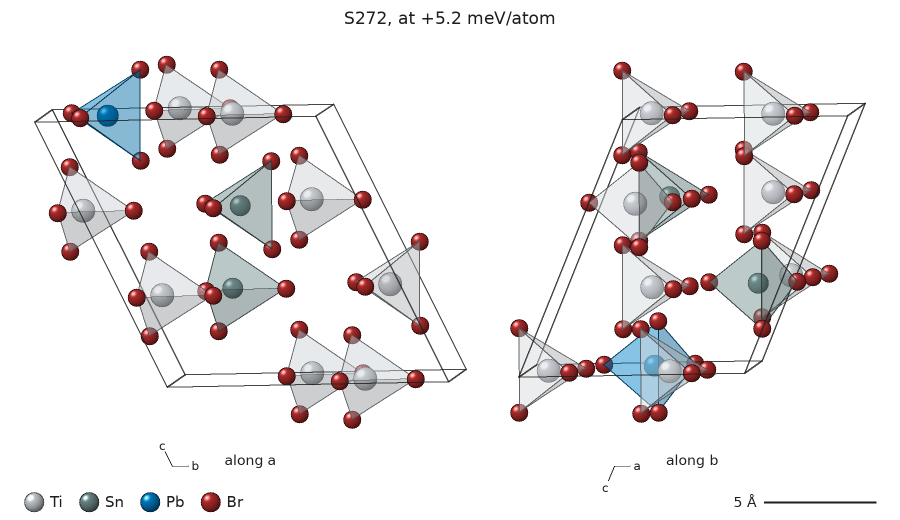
S272, at +5.2 meV/atom, seen along a (left) and along b (right), with its conventional cell outlined. Polyhedra are drawn round Ti, Sn and Pb.

S277, with 45 atoms in the cell that was calculated:
Cm; a 29.704, b 7.845, c 13.208, α 90.0, β 93.0, γ 90.0
Ti 2a 0.452 0.000 0.629
Ti 2a 0.471 0.500 0.926
Ti 2a 0.118 0.000 0.296
Ti 2a 0.137 0.500 0.593
Ti 2a 0.286 0.500 0.964
Ti 2a 0.303 0.000 0.259
Sn 2a 0.320 0.500 0.550
Sn 2a 0.486 0.000 0.216
Pb 2a 0.153 0.000 0.882
Br 4b 0.015 0.759 0.917
Br 2a 0.101 0.500 0.745
Br 2a 0.263 0.500 0.409
Br 2a 0.417 0.500 0.792
Br 2a 0.398 0.000 0.496
Br 4b 0.163 0.242 0.287
Br 2a 0.249 0.500 0.115
Br 4b 0.311 0.248 0.655
Br 2a 0.395 0.500 0.486
Br 4b 0.182 0.259 0.585
Br 2a 0.268 0.000 0.411
Br 2a 0.430 0.000 0.075
Br 2a 0.084 0.500 0.459
Br 2a 0.065 0.000 0.163
Br 4b 0.330 0.742 0.953
Br 2a 0.416 0.000 0.781
Br 4b 0.478 0.748 0.321
Br 2a 0.062 0.500 0.154
Br 4b 0.348 0.759 0.250
Br 2a 0.435 0.500 0.078
Br 2a 0.095 0.000 0.736
Br 2a 0.250 0.000 0.125
Br 2a 0.232 0.500 0.831
Br 4b 0.496 0.242 0.619
Br 2a 0.082 0.000 0.447
Br 4b 0.144 0.740 0.991
Br 2a 0.231 0.000 0.817
Ti has 4 Br at 2.31–2.32 Å; Sn has 4 Br at 2.43 Å; Pb has 4 Br at 2.51–2.52 Å.
Volume 34.15 Å³/atom. Energy +5.4 meV/atom.
By those neighbours, no two Ti share an anion; no two Sn share an anion; no two Pb share an anion. All the bonds between cations and anions together form isolated groups.

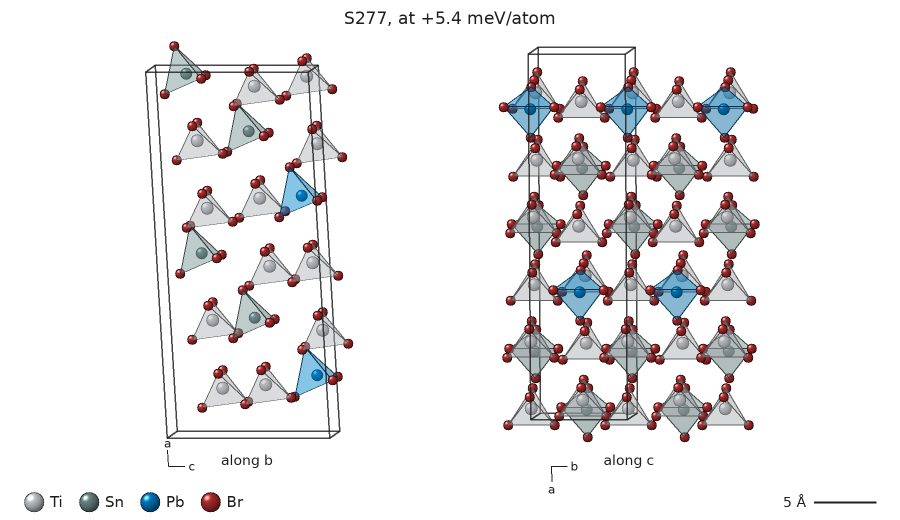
S277, at +5.4 meV/atom, seen along b (left) and along c (right), with its conventional cell outlined. Polyhedra are drawn round Ti, Sn and Pb.

S293, with 45 atoms in the cell that was calculated:
Cm; a 27.034, b 7.967, c 19.577, α 90.0, β 132.3, γ 90.0
Ti 2a 0.820 0.500 0.652
Ti 2a 0.484 0.500 0.382
Ti 2a 0.606 0.000 0.347
Ti 2a 0.780 0.500 0.941
Ti 2a 0.440 0.500 0.675
Ti 2a 0.674 0.000 0.745
Sn 2a 0.150 0.500 0.055
Sn 2a 0.509 0.500 0.075
Pb 2a 0.334 0.000 0.330
Br 4b 0.600 0.751 0.958
Br 4b 0.290 0.263 0.343
Br 2a 0.269 0.500 0.141
Br 2a 0.128 0.500 0.156
Br 4b 0.765 0.261 0.638
Br 4b 0.955 0.249 0.977
Br 2a 0.429 0.000 0.793
Br 2a 0.791 0.500 0.834
Br 4b 0.436 0.265 0.287
Br 4b 0.623 0.238 0.653
Br 2a 0.597 0.500 0.466
Br 2a 0.463 0.500 0.479
Br 4b 0.663 0.761 0.365
Br 2a 0.330 0.500 0.538
Br 2a 0.598 0.000 0.457
Br 4b 0.329 0.761 0.032
Br 2a 0.502 0.000 0.198
Br 2a 0.286 0.000 0.166
Br 4b 0.493 0.261 0.683
Br 2a 0.667 0.500 0.864
Br 2a 0.441 0.500 0.794
Br 2a 0.786 0.000 0.822
Br 2a 0.661 0.000 0.851
Br 2a 0.459 0.000 0.468
Br 2a 0.324 0.000 0.537
Br 2a 0.127 0.000 0.159
Br 2a 0.493 0.500 0.184
Ti has 4 Br at 2.31–2.32 Å; Sn has 4 Br at 2.43–2.44 Å; Pb has 4 Br at 2.52 Å.
Volume 34.64 Å³/atom. Energy +7.3 meV/atom.
By those neighbours, no two Ti share an anion; no two Sn share an anion; no two Pb share an anion. All the bonds between cations and anions together form isolated groups.

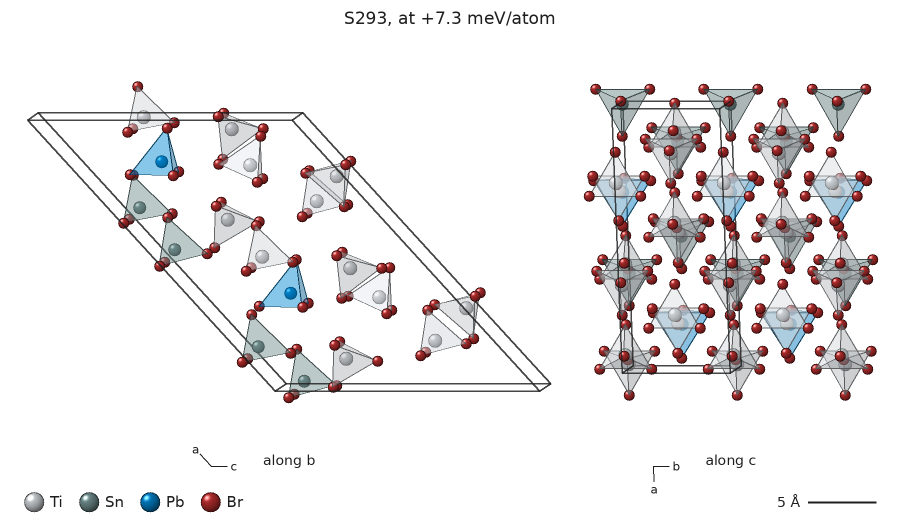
S293, at +7.3 meV/atom, seen along b (left) and along c (right), with its conventional cell outlined. Polyhedra are drawn round Ti, Sn and Pb.

The lowest state's formation energy from the elements is -1.053 eV per atom. It lies at +18.4 meV/atom against the lowest mixture of the competing phases that were tried. At 0 K in this potential, Ti6Sn2PbBr36 is unstable against decomposition into SnBr4, PbBr2, Br2 and TiBr4. In this potential, at 100 and 200 K Ti6Sn2PbBr36 is unstable, and would split into Br2, PbBr2, SnBr4 and TiBr4; at 300 K it is unstable, and would split into PbBr2, SnBr4, TiBr4 and Br2 gas; at 450, 600, 750 and 900 K it is unstable, and would split into PbBr2, Br2 gas, SnBr4 gas and TiBr4 gas.
